# The melt: density, structure, diffusion, conductivity and viscosity: KTl2Zn12Ag6Au3F36, polymorph F1-3

The nominal charges in KTl2Zn12Ag6Au3F36 are K +1, Tl +1, Zn +2, Ag +1, Au +1 and F -1.

Classical molecular dynamics of the melt in a learned interatomic potential, with diffusion from mean squared displacements and viscosity from the Green–Kubo relation. A melt has no memory of a polymorph, so this holds for the composition. The box holds 240 atoms for 82 ps, so the melt cannot part into two liquids or lose a gas as a real one might, and diffusion in so small a box is somewhat too slow. The nuclei are classical, and the potential has no explicit electrons.

A box of 240 atoms was melted at 1560 K and drawn out into a cube. Copies were run at 1.05, 1.2 and 1.35 times 1010 K, from which a slab of polymorph F1-3 showed signs of melting beside its melt in the runs on the crystal. The melting point may lie well below that. Each settled for 12 ps and was measured for 20 ps at zero pressure, and then ran for 50 ps at its mean volume with a weak thermostat. The time step was 2 fs.

A run is left out if it swelled to over 2.5 times the volume of the crystal at rest, as when something boils off, or if its volume drifted steadily by over 6% from the first three tenths of the measured stretch to the last three. So is any run hotter than one that swelled.

| T (K) | Volume over the crystal's | Drift (%) | Kept |
| --- | --- | --- | --- |
| 1060 | 1.30 ± 0.01 | 0.6 | yes |
| 1210 | 1.37 ± 0.01 | 0.5 | yes |
| 1360 | 1.42 ± 0.03 | -3.6 | yes |

At 1360 K the volume still changed by over 3%, so the values there are rough.

## Density and heat capacity

The enthalpy is measured from the crystal at rest, whose volume is 12.92 Å³ per atom. Errors are from five blocks, and are doubled, since a melt's blocks are correlated. The density is 1.66054 × 52.574/V, where 52.574 is the mean atomic mass.

| T set (K) | T found (K) | Enthalpy (meV/atom) | V (Å³/atom) | Density (g/cm³) |
| --- | --- | --- | --- | --- |
| 1060 | 1053 | 377.8 ± 2.2 | 16.77 ± 0.15 | 5.206 ± 0.048 |
| 1210 | 1205 | 432.0 ± 4.8 | 17.66 ± 0.14 | 4.942 ± 0.040 |
| 1360 | 1386 | 491.7 ± 13.8 | 18.29 ± 0.37 | 4.772 ± 0.096 |

A melt that is still settling, or boiling, shows a drift. These are successive tenths of each measured stretch, as the enthalpy and V.

| Tenth | 1060 K | 1210 K | 1360 K |
| --- | --- | --- | --- |
| 1 | 385.1, 16.83 | 425.7, 17.32 | 513.4, 18.65 |
| 2 | 378.0, 16.35 | 435.9, 17.96 | 508.7, 18.65 |
| 3 | 374.1, 16.80 | 430.8, 17.92 | 504.9, 18.38 |
| 4 | 379.9, 17.10 | 418.0, 17.61 | 498.2, 18.57 |
| 5 | 381.9, 17.14 | 431.7, 17.62 | 485.0, 18.43 |
| 6 | 369.4, 16.76 | 430.3, 17.32 | 490.6, 18.52 |
| 7 | 375.1, 16.44 | 441.1, 17.39 | 492.5, 18.10 |
| 8 | 382.7, 16.83 | 435.8, 17.74 | 482.9, 18.45 |
| 9 | 381.5, 16.73 | 428.8, 17.70 | 471.7, 17.61 |
| 10 | 370.1, 16.73 | 442.2, 18.04 | 469.1, 17.59 |

A straight line's slope is Σ (T − T̄) y / Σ (T − T̄)², with the temperatures found, and its error is from the points' errors or their scatter, whichever is larger. With y = ln V the expansion is 14.39/55585 = 259 ± 67 × 10⁻⁶/K, and with y the enthalpy the heat capacity is 18992/55585 = 0.3417 meV/K per atom, or 3.97 ± 0.50 k.

## Structure

g(r) is the density of one element's atoms at a distance r from another's, over their mean density. It was gathered in steps of 0.05 Å, and is printed in steps of 0.1 Å from the first that isn't empty.

At 1060 K:

| r (Å) | F–F | F–K | F–Zn | F–Ag | F–Au | F–Tl | K–K | K–Zn | K–Ag | K–Au | K–Tl | Zn–Zn | Zn–Ag | Zn–Au | Zn–Tl | Ag–Ag | Ag–Au | Ag–Tl | Au–Au | Au–Tl | Tl–Tl |
| --- | --- | --- | --- | --- | --- | --- | --- | --- | --- | --- | --- | --- | --- | --- | --- | --- | --- | --- | --- | --- | --- |
| 1.65 | 0 | 0 | 0.06 | 0 | 0 | 0 | 0 | 0 | 0 | 0 | 0 | 0 | 0 | 0 | 0 | 0 | 0 | 0 | 0 | 0 | 0 |
| 1.75 | 0 | 0 | 1.43 | 0 | 0 | 0 | 0 | 0 | 0 | 0 | 0 | 0 | 0 | 0 | 0 | 0 | 0 | 0 | 0 | 0 | 0 |
| 1.85 | 0 | 0 | 6.22 | 0 | 0.75 | 0 | 0 | 0 | 0 | 0 | 0 | 0 | 0 | 0 | 0 | 0 | 0 | 0 | 0 | 0 | 0 |
| 1.95 | 0 | 0 | 7.94 | 0.12 | 3.19 | 0.08 | 0 | 0 | 0 | 0 | 0 | 0 | 0 | 0 | 0 | 0 | 0 | 0 | 0 | 0 | 0 |
| 2.05 | 0 | 0.01 | 5.39 | 0.64 | 3.03 | 0.39 | 0 | 0 | 0 | 0 | 0 | 0 | 0 | 0 | 0 | 0 | 0 | 0 | 0 | 0 | 0 |
| 2.15 | 0.01 | 0.04 | 2.94 | 1.84 | 1.30 | 0.72 | 0 | 0 | 0 | 0 | 0 | 0 | 0 | 0 | 0 | 0 | 0 | 0 | 0 | 0 | 0 |
| 2.25 | 0.09 | 0.51 | 1.59 | 2.58 | 0.56 | 0.91 | 0 | 0 | 0 | 0 | 0 | 0 | 0 | 0 | 0 | 0 | 0 | 0 | 0 | 0 | 0 |
| 2.35 | 0.31 | 1.04 | 0.89 | 2.63 | 0.40 | 1.23 | 0 | 0 | 0 | 0 | 0 | 0 | 0 | 0 | 0 | 0 | 0.03 | 0 | 0.19 | 0.09 | 0 |
| 2.45 | 0.75 | 2.04 | 0.55 | 2.38 | 0.36 | 1.62 | 0 | 0 | 0 | 0 | 0 | 0 | 0 | 0.01 | 0 | 0.07 | 0.15 | 0.02 | 1.53 | 0.61 | 0 |
| 2.55 | 1.25 | 2.44 | 0.39 | 2.01 | 0.44 | 1.55 | 0 | 0 | 0 | 0 | 0 | 0.01 | 0.01 | 0.02 | 0 | 0.15 | 0.49 | 0.08 | 7.09 | 1.58 | 0 |
| 2.65 | 1.67 | 2.19 | 0.32 | 1.50 | 0.47 | 1.67 | 0 | 0 | 0 | 0 | 0 | 0.06 | 0.05 | 0.02 | 0 | 0.34 | 1.57 | 0.30 | 8.15 | 2.31 | 0 |
| 2.75 | 2.00 | 2.54 | 0.29 | 1.24 | 0.52 | 1.65 | 0 | 0.02 | 0 | 0 | 0 | 0.24 | 0.13 | 0.05 | 0.01 | 0.60 | 2.45 | 0.51 | 7.48 | 2.11 | 0 |
| 2.85 | 2.07 | 1.95 | 0.30 | 1.06 | 0.63 | 1.42 | 0 | 0.02 | 0 | 0.13 | 0 | 0.49 | 0.22 | 0.08 | 0.02 | 0.86 | 2.50 | 0.71 | 5.41 | 1.91 | 0 |
| 2.95 | 2.00 | 1.68 | 0.29 | 1.01 | 0.71 | 1.37 | 0 | 0.11 | 0.09 | 0.19 | 0 | 0.94 | 0.47 | 0.17 | 0.05 | 1.05 | 2.35 | 0.89 | 3.84 | 1.72 | 0 |
| 3.05 | 1.79 | 1.35 | 0.31 | 0.83 | 0.71 | 1.26 | 0 | 0.37 | 0.17 | 0.40 | 0.17 | 1.57 | 0.74 | 0.32 | 0.16 | 1.22 | 1.98 | 0.79 | 3.11 | 1.61 | 0.09 |
| 3.15 | 1.63 | 1.14 | 0.37 | 0.73 | 0.78 | 1.11 | 0.32 | 0.60 | 0.46 | 0.43 | 0.08 | 1.97 | 1.23 | 0.44 | 0.24 | 1.22 | 2.01 | 1.10 | 2.04 | 1.18 | 0 |
| 3.25 | 1.41 | 1.01 | 0.42 | 0.75 | 0.81 | 0.99 | 0 | 1.02 | 0.61 | 0.61 | 0.07 | 2.23 | 1.54 | 0.64 | 0.54 | 1.14 | 1.71 | 0.86 | 2.33 | 1.77 | 0.07 |
| 3.35 | 1.24 | 0.94 | 0.49 | 0.72 | 0.81 | 0.84 | 0 | 1.40 | 0.71 | 0.95 | 0.36 | 2.35 | 1.78 | 0.80 | 0.88 | 1.12 | 1.44 | 1.25 | 1.65 | 1.60 | 0.14 |
| 3.45 | 1.08 | 0.82 | 0.53 | 0.68 | 0.90 | 0.82 | 0.27 | 2.00 | 0.79 | 0.85 | 0.60 | 2.45 | 2.05 | 0.98 | 1.31 | 1.31 | 1.60 | 1.19 | 1.95 | 1.71 | 0.14 |
| 3.55 | 0.97 | 0.87 | 0.62 | 0.70 | 0.90 | 0.85 | 0 | 2.29 | 1.00 | 1.02 | 0.38 | 2.46 | 2.03 | 1.00 | 1.52 | 1.42 | 1.42 | 1.47 | 1.56 | 1.27 | 0.44 |
| 3.65 | 0.90 | 0.75 | 0.72 | 0.71 | 0.88 | 0.81 | 0 | 2.71 | 1.26 | 1.56 | 0.30 | 2.29 | 2.04 | 1.05 | 1.67 | 1.28 | 1.49 | 1.40 | 1.36 | 1.70 | 0.48 |
| 3.75 | 0.88 | 0.73 | 0.81 | 0.73 | 0.91 | 0.76 | 0.22 | 2.70 | 1.46 | 1.64 | 0.46 | 1.96 | 2.03 | 1.11 | 1.86 | 1.46 | 1.30 | 1.62 | 1.07 | 1.78 | 0.68 |
| 3.85 | 0.88 | 0.76 | 0.91 | 0.77 | 0.86 | 0.77 | 0.65 | 2.66 | 1.33 | 1.33 | 1.13 | 1.67 | 1.92 | 1.00 | 1.82 | 1.34 | 1.45 | 1.56 | 1.08 | 1.58 | 0.54 |
| 3.95 | 0.89 | 0.70 | 0.98 | 0.78 | 0.88 | 0.76 | 0.82 | 2.71 | 1.47 | 1.37 | 1.03 | 1.17 | 1.75 | 0.99 | 2.01 | 1.31 | 1.23 | 1.46 | 1.30 | 1.64 | 0.87 |
| 4.05 | 0.84 | 0.76 | 1.06 | 0.81 | 0.94 | 0.83 | 0.59 | 2.51 | 1.25 | 1.47 | 0.78 | 0.92 | 1.60 | 0.84 | 1.89 | 1.12 | 1.21 | 1.72 | 1.30 | 1.61 | 0.98 |
| 4.15 | 0.79 | 0.70 | 1.12 | 0.89 | 0.96 | 0.80 | 0.74 | 1.98 | 1.22 | 0.99 | 1.25 | 0.70 | 1.34 | 0.87 | 1.84 | 1.14 | 1.15 | 1.66 | 1.24 | 1.63 | 0.60 |
| 4.25 | 0.75 | 0.87 | 1.24 | 0.92 | 0.90 | 0.82 | 0.72 | 1.86 | 1.08 | 1.27 | 0.80 | 0.61 | 1.17 | 0.78 | 1.53 | 1.20 | 1.01 | 1.61 | 1.00 | 1.37 | 0.93 |
| 4.35 | 0.76 | 0.82 | 1.32 | 0.98 | 1.05 | 0.86 | 0.67 | 1.67 | 1.24 | 1.36 | 1.74 | 0.58 | 1.07 | 0.76 | 1.47 | 1.04 | 1.01 | 1.38 | 1.16 | 1.40 | 0.89 |
| 4.45 | 0.76 | 0.93 | 1.34 | 1.04 | 1.05 | 0.91 | 0.32 | 1.65 | 1.01 | 1.19 | 1.09 | 0.54 | 0.93 | 0.84 | 1.37 | 0.90 | 0.96 | 1.40 | 1.24 | 1.33 | 1.13 |
| 4.55 | 0.77 | 0.91 | 1.39 | 1.08 | 1.09 | 0.97 | 1.08 | 1.26 | 1.04 | 0.85 | 0.73 | 0.53 | 0.82 | 0.86 | 1.29 | 0.89 | 0.99 | 1.24 | 1.17 | 1.16 | 0.81 |
| 4.65 | 0.81 | 1.02 | 1.36 | 1.15 | 1.11 | 0.99 | 1.19 | 1.15 | 0.91 | 0.96 | 1.00 | 0.55 | 0.73 | 0.79 | 0.97 | 0.81 | 0.92 | 1.16 | 1.14 | 1.31 | 0.67 |
| 4.75 | 0.85 | 1.20 | 1.26 | 1.19 | 1.09 | 1.06 | 1.13 | 1.05 | 0.87 | 0.81 | 0.82 | 0.55 | 0.70 | 0.77 | 1.02 | 0.84 | 0.77 | 1.08 | 1.10 | 1.08 | 1.03 |
| 4.85 | 0.90 | 1.19 | 1.24 | 1.20 | 1.07 | 1.18 | 0.95 | 0.85 | 0.78 | 0.79 | 0.88 | 0.58 | 0.68 | 0.74 | 0.87 | 0.77 | 0.86 | 1.15 | 0.86 | 1.23 | 0.44 |
| 4.95 | 0.93 | 1.22 | 1.14 | 1.25 | 1.08 | 1.12 | 0.65 | 0.82 | 0.79 | 0.68 | 0.75 | 0.58 | 0.64 | 0.78 | 0.84 | 0.72 | 0.82 | 1.12 | 0.83 | 1.19 | 0.36 |
| 5.05 | 0.97 | 1.31 | 1.06 | 1.26 | 1.05 | 1.18 | 1.75 | 0.74 | 0.74 | 0.65 | 0.72 | 0.64 | 0.67 | 0.85 | 0.78 | 0.71 | 0.82 | 1.00 | 1.03 | 1.07 | 0.94 |
| 5.15 | 1.05 | 1.39 | 1.01 | 1.15 | 0.99 | 1.24 | 1.69 | 0.68 | 0.59 | 0.64 | 0.82 | 0.72 | 0.70 | 0.86 | 0.78 | 0.75 | 0.87 | 0.96 | 1.02 | 1.03 | 0.48 |
| 5.25 | 1.08 | 1.42 | 0.97 | 1.15 | 0.98 | 1.20 | 1.04 | 0.73 | 0.57 | 0.93 | 0.81 | 0.74 | 0.67 | 0.83 | 0.77 | 0.77 | 0.90 | 0.88 | 1.08 | 0.88 | 0.52 |
| 5.35 | 1.11 | 1.36 | 0.92 | 1.11 | 0.97 | 1.14 | 0.78 | 0.72 | 0.69 | 0.76 | 0.76 | 0.82 | 0.73 | 0.84 | 0.73 | 0.87 | 0.85 | 0.86 | 0.98 | 1.23 | 0.47 |
| 5.45 | 1.14 | 1.24 | 0.91 | 1.09 | 0.99 | 1.21 | 1.08 | 0.66 | 0.66 | 0.49 | 0.89 | 0.85 | 0.76 | 0.90 | 0.78 | 0.78 | 0.94 | 0.95 | 0.78 | 1.15 | 0.38 |
| 5.55 | 1.14 | 1.20 | 0.88 | 1.03 | 0.95 | 1.13 | 0.73 | 0.81 | 0.62 | 0.61 | 0.70 | 0.97 | 0.75 | 0.94 | 0.78 | 0.89 | 1.06 | 0.81 | 0.82 | 0.95 | 0.60 |
| 5.65 | 1.12 | 1.14 | 0.90 | 0.98 | 0.97 | 1.11 | 1.00 | 0.64 | 0.73 | 0.55 | 0.88 | 1.04 | 0.83 | 0.98 | 0.81 | 0.82 | 0.98 | 0.99 | 0.85 | 1.04 | 0.60 |
| 5.75 | 1.12 | 1.11 | 0.86 | 0.94 | 0.97 | 1.12 | 1.45 | 0.73 | 0.60 | 0.65 | 0.68 | 1.12 | 0.86 | 1.00 | 0.83 | 0.91 | 1.04 | 0.88 | 1.12 | 0.91 | 0.70 |
| 5.85 | 1.09 | 1.02 | 0.87 | 0.92 | 0.95 | 1.04 | 0.47 | 0.84 | 0.95 | 0.64 | 0.75 | 1.08 | 0.91 | 1.09 | 0.83 | 0.98 | 1.07 | 0.92 | 0.90 | 1.07 | 0.66 |
| 5.95 | 1.07 | 0.96 | 0.88 | 0.92 | 0.96 | 1.02 | 0.54 | 0.82 | 0.69 | 0.87 | 0.81 | 1.17 | 0.97 | 1.03 | 0.85 | 1.00 | 0.96 | 1.05 | 1.12 | 1.10 | 0.50 |

At 1210 K:

| r (Å) | F–F | F–K | F–Zn | F–Ag | F–Au | F–Tl | K–K | K–Zn | K–Ag | K–Au | K–Tl | Zn–Zn | Zn–Ag | Zn–Au | Zn–Tl | Ag–Ag | Ag–Au | Ag–Tl | Au–Au | Au–Tl | Tl–Tl |
| --- | --- | --- | --- | --- | --- | --- | --- | --- | --- | --- | --- | --- | --- | --- | --- | --- | --- | --- | --- | --- | --- |
| 1.65 | 0 | 0 | 0.16 | 0 | 0 | 0 | 0 | 0 | 0 | 0 | 0 | 0 | 0 | 0 | 0 | 0 | 0 | 0 | 0 | 0 | 0 |
| 1.75 | 0 | 0 | 2.25 | 0 | 0.02 | 0 | 0 | 0 | 0 | 0 | 0 | 0 | 0 | 0 | 0 | 0 | 0 | 0 | 0 | 0 | 0 |
| 1.85 | 0 | 0 | 6.56 | 0.01 | 0.62 | 0.03 | 0 | 0 | 0 | 0 | 0 | 0 | 0 | 0 | 0 | 0 | 0 | 0 | 0 | 0 | 0 |
| 1.95 | 0 | 0 | 7.51 | 0.18 | 2.06 | 0.32 | 0 | 0 | 0 | 0 | 0 | 0 | 0 | 0 | 0 | 0 | 0 | 0 | 0 | 0 | 0 |
| 2.05 | 0 | 0.01 | 4.92 | 0.97 | 2.13 | 0.99 | 0 | 0 | 0 | 0 | 0 | 0 | 0 | 0 | 0 | 0 | 0 | 0 | 0 | 0 | 0 |
| 2.15 | 0.03 | 0.20 | 2.83 | 1.90 | 1.54 | 1.33 | 0 | 0 | 0 | 0 | 0 | 0 | 0 | 0 | 0 | 0 | 0 | 0 | 0 | 0 | 0 |
| 2.25 | 0.12 | 0.52 | 1.50 | 2.55 | 0.87 | 1.52 | 0 | 0 | 0 | 0 | 0 | 0 | 0 | 0 | 0 | 0 | 0 | 0 | 0.07 | 0 | 0 |
| 2.35 | 0.38 | 1.33 | 0.87 | 2.54 | 0.68 | 1.60 | 0 | 0 | 0 | 0 | 0 | 0 | 0 | 0 | 0 | 0.02 | 0.03 | 0 | 0.60 | 0.20 | 0 |
| 2.45 | 0.76 | 1.89 | 0.59 | 2.30 | 0.55 | 1.83 | 0 | 0 | 0 | 0 | 0 | 0 | 0.01 | 0.01 | 0 | 0.08 | 0.05 | 0.05 | 4.65 | 0.98 | 0 |
| 2.55 | 1.19 | 2.07 | 0.49 | 1.79 | 0.54 | 1.62 | 0 | 0 | 0 | 0 | 0 | 0.03 | 0.03 | 0.01 | 0 | 0.10 | 0.47 | 0.17 | 11.83 | 2.34 | 0 |
| 2.65 | 1.56 | 2.24 | 0.39 | 1.52 | 0.55 | 1.44 | 0 | 0 | 0 | 0 | 0 | 0.10 | 0.10 | 0.03 | 0 | 0.50 | 1.16 | 0.40 | 16.56 | 2.80 | 0 |
| 2.75 | 1.85 | 2.20 | 0.33 | 1.23 | 0.60 | 1.36 | 0 | 0.04 | 0.04 | 0 | 0 | 0.22 | 0.14 | 0.06 | 0.01 | 0.56 | 1.77 | 0.83 | 16.24 | 2.62 | 0 |
| 2.85 | 1.93 | 1.77 | 0.33 | 1.14 | 0.61 | 1.15 | 0 | 0.10 | 0.14 | 0.07 | 0 | 0.57 | 0.34 | 0.13 | 0.04 | 0.85 | 2.06 | 0.55 | 11.66 | 1.97 | 0 |
| 2.95 | 1.91 | 1.69 | 0.34 | 0.88 | 0.59 | 1.14 | 0 | 0.14 | 0.03 | 0.06 | 0 | 0.98 | 0.61 | 0.17 | 0.11 | 0.99 | 1.77 | 0.92 | 6.64 | 1.45 | 0 |
| 3.05 | 1.85 | 1.31 | 0.34 | 0.85 | 0.65 | 1.05 | 0 | 0.36 | 0.18 | 0.18 | 0 | 1.44 | 0.83 | 0.25 | 0.28 | 1.05 | 1.73 | 0.86 | 5.22 | 1.30 | 0.18 |
| 3.15 | 1.62 | 1.27 | 0.38 | 0.78 | 0.69 | 0.83 | 0 | 0.48 | 0.48 | 0.06 | 0.09 | 1.68 | 1.09 | 0.53 | 0.41 | 0.94 | 1.53 | 0.96 | 3.26 | 1.30 | 0.34 |
| 3.25 | 1.46 | 1.00 | 0.44 | 0.71 | 0.73 | 0.83 | 0.31 | 0.96 | 0.56 | 0.21 | 0.31 | 1.88 | 1.40 | 0.51 | 0.78 | 1.27 | 1.34 | 1.41 | 2.70 | 1.01 | 0.08 |
| 3.35 | 1.32 | 0.97 | 0.48 | 0.74 | 0.74 | 0.86 | 0 | 1.20 | 0.68 | 0.20 | 0.60 | 2.12 | 1.69 | 0.59 | 0.88 | 1.22 | 1.37 | 1.34 | 2.30 | 1.25 | 0.15 |
| 3.45 | 1.17 | 0.92 | 0.55 | 0.69 | 0.70 | 0.76 | 0.29 | 1.77 | 0.73 | 0.71 | 0.50 | 2.38 | 1.89 | 0.92 | 1.12 | 1.34 | 1.11 | 1.37 | 1.86 | 1.30 | 0.21 |
| 3.55 | 1.07 | 0.81 | 0.61 | 0.75 | 0.85 | 0.81 | 0 | 2.21 | 0.81 | 0.49 | 0.33 | 2.36 | 2.01 | 0.85 | 1.46 | 1.27 | 1.34 | 1.75 | 2.11 | 1.05 | 0.47 |
| 3.65 | 0.95 | 0.80 | 0.73 | 0.70 | 0.86 | 0.79 | 0.51 | 2.40 | 1.22 | 0.54 | 0.95 | 2.20 | 1.96 | 0.96 | 1.57 | 1.43 | 1.38 | 1.62 | 1.77 | 1.50 | 0.63 |
| 3.75 | 0.92 | 0.84 | 0.82 | 0.73 | 0.78 | 0.72 | 0.48 | 2.63 | 0.98 | 0.72 | 1.44 | 1.88 | 1.90 | 0.95 | 1.81 | 1.43 | 1.23 | 1.59 | 1.52 | 1.60 | 0.72 |
| 3.85 | 0.89 | 0.72 | 0.87 | 0.78 | 0.77 | 0.76 | 0.92 | 2.40 | 1.31 | 0.49 | 0.97 | 1.59 | 1.80 | 0.99 | 1.87 | 1.29 | 1.05 | 1.59 | 0.96 | 1.42 | 1.02 |
| 3.95 | 0.83 | 0.70 | 0.96 | 0.79 | 0.89 | 0.74 | 0 | 2.67 | 1.42 | 1.08 | 1.40 | 1.33 | 1.63 | 0.99 | 1.78 | 1.36 | 1.10 | 1.39 | 1.15 | 1.17 | 0.76 |
| 4.05 | 0.82 | 0.76 | 1.05 | 0.82 | 0.88 | 0.75 | 0.61 | 2.13 | 1.23 | 0.68 | 1.59 | 0.98 | 1.55 | 0.86 | 1.85 | 1.33 | 1.17 | 1.55 | 1.26 | 1.56 | 1.08 |
| 4.15 | 0.77 | 0.86 | 1.14 | 0.88 | 0.94 | 0.78 | 0.59 | 2.17 | 1.13 | 0.72 | 1.62 | 0.80 | 1.41 | 0.84 | 1.69 | 1.18 | 1.12 | 1.63 | 1.09 | 1.57 | 1.22 |
| 4.25 | 0.78 | 0.82 | 1.21 | 0.90 | 1.00 | 0.84 | 0.18 | 1.94 | 1.46 | 0.69 | 1.86 | 0.70 | 1.24 | 0.75 | 1.55 | 1.14 | 0.96 | 1.53 | 1.43 | 1.15 | 0.71 |
| 4.35 | 0.78 | 0.99 | 1.28 | 0.95 | 1.02 | 0.94 | 1.07 | 1.86 | 1.10 | 1.19 | 1.34 | 0.63 | 1.06 | 0.80 | 1.20 | 1.11 | 1.04 | 1.32 | 1.07 | 1.48 | 0.90 |
| 4.45 | 0.79 | 0.82 | 1.33 | 0.99 | 1.09 | 0.96 | 0.85 | 1.67 | 1.09 | 0.85 | 1.32 | 0.64 | 0.98 | 0.76 | 1.09 | 0.93 | 0.98 | 1.27 | 1.31 | 1.34 | 0.89 |
| 4.55 | 0.79 | 0.93 | 1.35 | 1.04 | 1.13 | 1.05 | 0.82 | 1.45 | 1.36 | 0.65 | 1.22 | 0.61 | 0.85 | 0.81 | 1.08 | 0.98 | 1.01 | 1.12 | 0.94 | 1.27 | 1.15 |
| 4.65 | 0.81 | 1.01 | 1.32 | 1.13 | 1.16 | 1.02 | 0.62 | 1.26 | 1.12 | 0.73 | 1.60 | 0.63 | 0.78 | 0.78 | 0.88 | 0.81 | 0.87 | 1.25 | 1.18 | 1.10 | 1.01 |
| 4.75 | 0.84 | 1.18 | 1.27 | 1.19 | 1.15 | 1.09 | 0.15 | 1.06 | 0.93 | 0.77 | 1.38 | 0.59 | 0.74 | 0.77 | 0.83 | 0.77 | 0.92 | 0.91 | 1.06 | 1.16 | 1.20 |
| 4.85 | 0.89 | 1.09 | 1.21 | 1.20 | 1.14 | 1.08 | 0.72 | 0.97 | 1.03 | 0.57 | 1.36 | 0.66 | 0.75 | 0.75 | 0.91 | 0.86 | 0.98 | 1.15 | 1.19 | 1.29 | 1.04 |
| 4.95 | 0.94 | 1.19 | 1.18 | 1.24 | 1.10 | 1.14 | 0.55 | 0.89 | 0.84 | 0.78 | 1.20 | 0.65 | 0.71 | 0.80 | 0.76 | 0.81 | 0.88 | 1.03 | 1.03 | 1.03 | 1.24 |
| 5.05 | 0.98 | 1.27 | 1.10 | 1.19 | 1.05 | 1.17 | 0.79 | 0.94 | 0.77 | 0.64 | 0.80 | 0.72 | 0.71 | 0.82 | 0.77 | 0.80 | 0.92 | 0.83 | 0.98 | 1.11 | 0.83 |
| 5.15 | 1.02 | 1.29 | 1.03 | 1.22 | 1.05 | 1.10 | 0.76 | 0.64 | 0.74 | 0.70 | 0.98 | 0.74 | 0.72 | 0.83 | 0.74 | 0.82 | 1.02 | 0.96 | 1.21 | 1.21 | 0.86 |
| 5.25 | 1.05 | 1.36 | 0.98 | 1.14 | 1.05 | 1.15 | 0.37 | 0.76 | 0.65 | 0.77 | 1.16 | 0.80 | 0.73 | 0.95 | 0.72 | 0.83 | 0.93 | 0.88 | 0.98 | 1.01 | 0.95 |
| 5.35 | 1.09 | 1.32 | 0.97 | 1.10 | 0.97 | 1.17 | 0.47 | 0.70 | 0.70 | 0.89 | 1.21 | 0.82 | 0.71 | 0.98 | 0.78 | 0.81 | 0.95 | 0.81 | 1.07 | 1.09 | 1.06 |
| 5.45 | 1.12 | 1.25 | 0.92 | 1.08 | 0.97 | 1.15 | 0.45 | 0.80 | 0.86 | 0.64 | 1.02 | 0.94 | 0.78 | 1.01 | 0.78 | 0.74 | 1.03 | 0.81 | 1.05 | 1.01 | 0.65 |
| 5.55 | 1.11 | 1.12 | 0.89 | 1.04 | 0.96 | 1.06 | 0.22 | 0.74 | 0.72 | 0.78 | 0.71 | 0.92 | 0.85 | 0.90 | 0.75 | 0.84 | 0.95 | 0.94 | 0.74 | 0.95 | 1.01 |
| 5.65 | 1.12 | 1.16 | 0.89 | 1.02 | 0.97 | 1.11 | 0.63 | 0.78 | 0.84 | 0.86 | 0.85 | 0.98 | 0.85 | 1.04 | 0.79 | 0.83 | 1.03 | 0.85 | 0.92 | 0.90 | 0.90 |
| 5.75 | 1.11 | 1.07 | 0.90 | 0.97 | 0.97 | 1.02 | 0.92 | 0.69 | 0.83 | 0.78 | 0.74 | 1.04 | 0.89 | 1.03 | 0.85 | 0.83 | 1.03 | 0.83 | 0.73 | 0.88 | 0.69 |
| 5.85 | 1.10 | 0.99 | 0.86 | 0.95 | 1.00 | 1.04 | 0.30 | 0.68 | 0.79 | 0.99 | 0.84 | 1.09 | 0.93 | 1.09 | 0.93 | 0.98 | 1.15 | 0.89 | 0.61 | 0.89 | 0.57 |
| 5.95 | 1.09 | 0.98 | 0.88 | 0.93 | 1.00 | 1.01 | 0.48 | 0.87 | 0.83 | 0.78 | 0.90 | 1.10 | 1.00 | 1.14 | 0.94 | 0.95 | 1.04 | 0.88 | 0.67 | 0.86 | 0.69 |

At 1360 K:

| r (Å) | F–F | F–K | F–Zn | F–Ag | F–Au | F–Tl | K–K | K–Zn | K–Ag | K–Au | K–Tl | Zn–Zn | Zn–Ag | Zn–Au | Zn–Tl | Ag–Ag | Ag–Au | Ag–Tl | Au–Au | Au–Tl | Tl–Tl |
| --- | --- | --- | --- | --- | --- | --- | --- | --- | --- | --- | --- | --- | --- | --- | --- | --- | --- | --- | --- | --- | --- |
| 1.65 | 0 | 0 | 0.18 | 0 | 0 | 0 | 0 | 0 | 0 | 0 | 0 | 0 | 0 | 0 | 0 | 0 | 0 | 0 | 0 | 0 | 0 |
| 1.75 | 0 | 0 | 2.54 | 0 | 0.05 | 0 | 0 | 0 | 0 | 0 | 0 | 0 | 0 | 0 | 0 | 0 | 0 | 0 | 0 | 0 | 0 |
| 1.85 | 0 | 0 | 6.76 | 0.03 | 0.90 | 0.03 | 0 | 0 | 0 | 0 | 0 | 0 | 0 | 0 | 0 | 0 | 0 | 0 | 0 | 0 | 0 |
| 1.95 | 0 | 0 | 7.30 | 0.23 | 2.33 | 0.30 | 0 | 0 | 0 | 0 | 0 | 0 | 0 | 0 | 0 | 0 | 0 | 0 | 0 | 0 | 0 |
| 2.05 | 0.01 | 0 | 4.99 | 0.98 | 2.24 | 1.04 | 0 | 0 | 0 | 0 | 0 | 0 | 0 | 0 | 0 | 0 | 0 | 0 | 0 | 0 | 0 |
| 2.15 | 0.04 | 0.07 | 2.86 | 2.01 | 1.40 | 1.17 | 0 | 0 | 0 | 0 | 0 | 0 | 0 | 0 | 0 | 0 | 0 | 0 | 0 | 0 | 0 |
| 2.25 | 0.16 | 0.64 | 1.59 | 2.69 | 0.88 | 1.43 | 0 | 0 | 0 | 0 | 0 | 0 | 0 | 0 | 0 | 0 | 0 | 0 | 0 | 0 | 0 |
| 2.35 | 0.41 | 1.28 | 0.95 | 2.54 | 0.53 | 1.63 | 0 | 0 | 0 | 0 | 0 | 0 | 0.01 | 0.01 | 0 | 0.03 | 0 | 0 | 0.62 | 0.05 | 0 |
| 2.45 | 0.80 | 2.14 | 0.64 | 2.11 | 0.45 | 1.50 | 0 | 0 | 0 | 0 | 0 | 0.01 | 0.01 | 0.02 | 0 | 0.05 | 0.26 | 0.02 | 6.08 | 0.19 | 0 |
| 2.55 | 1.22 | 2.18 | 0.49 | 1.81 | 0.49 | 1.73 | 0 | 0 | 0 | 0 | 0 | 0.04 | 0.06 | 0.01 | 0 | 0.33 | 0.70 | 0.15 | 11.60 | 0.18 | 0 |
| 2.65 | 1.59 | 2.20 | 0.38 | 1.51 | 0.49 | 1.40 | 0 | 0.02 | 0.04 | 0 | 0 | 0.10 | 0.11 | 0.05 | 0.01 | 0.47 | 1.56 | 0.29 | 19.89 | 0.54 | 0 |
| 2.75 | 1.81 | 1.96 | 0.35 | 1.31 | 0.51 | 1.38 | 0 | 0.02 | 0.08 | 0 | 0 | 0.36 | 0.27 | 0.05 | 0.01 | 0.65 | 2.18 | 0.62 | 17.93 | 0.70 | 0 |
| 2.85 | 1.92 | 1.61 | 0.36 | 1.07 | 0.57 | 1.33 | 0 | 0.09 | 0.11 | 0 | 0 | 0.63 | 0.41 | 0.13 | 0.04 | 0.75 | 2.11 | 0.82 | 13.79 | 0.68 | 0 |
| 2.95 | 1.86 | 1.76 | 0.36 | 0.94 | 0.54 | 1.18 | 0 | 0.25 | 0.26 | 0.13 | 0 | 1.05 | 0.67 | 0.22 | 0.08 | 0.99 | 1.96 | 0.94 | 8.68 | 0.47 | 0.10 |
| 3.05 | 1.83 | 1.28 | 0.39 | 0.85 | 0.64 | 0.95 | 0 | 0.36 | 0.47 | 0.37 | 0 | 1.39 | 0.94 | 0.30 | 0.22 | 0.95 | 1.68 | 1.07 | 6.01 | 0.84 | 0.28 |
| 3.15 | 1.63 | 1.26 | 0.42 | 0.81 | 0.63 | 0.87 | 0 | 0.58 | 0.56 | 0.41 | 0.09 | 1.85 | 1.09 | 0.41 | 0.32 | 1.14 | 1.66 | 1.04 | 4.71 | 1.12 | 0.09 |
| 3.25 | 1.47 | 0.88 | 0.45 | 0.75 | 0.63 | 0.92 | 0 | 0.95 | 0.60 | 0.44 | 0.08 | 2.00 | 1.50 | 0.48 | 0.63 | 1.21 | 1.51 | 1.23 | 3.23 | 0.77 | 0.33 |
| 3.35 | 1.33 | 0.86 | 0.54 | 0.74 | 0.62 | 0.80 | 0.62 | 1.38 | 0.73 | 1.08 | 0.08 | 2.23 | 1.65 | 0.66 | 0.72 | 0.93 | 1.33 | 1.22 | 2.60 | 1.04 | 0.31 |
| 3.45 | 1.19 | 0.88 | 0.58 | 0.71 | 0.72 | 0.79 | 0 | 1.66 | 1.00 | 0.83 | 0.15 | 2.37 | 1.80 | 0.62 | 1.10 | 1.36 | 1.22 | 1.34 | 2.58 | 1.20 | 1.03 |
| 3.55 | 1.09 | 0.90 | 0.64 | 0.71 | 0.69 | 0.76 | 0 | 2.10 | 1.10 | 0.74 | 1.04 | 2.31 | 1.91 | 0.77 | 1.28 | 1.09 | 1.46 | 1.46 | 2.06 | 1.09 | 1.25 |
| 3.65 | 1.00 | 0.75 | 0.72 | 0.71 | 0.70 | 0.79 | 0 | 2.02 | 1.40 | 1.23 | 0.85 | 2.19 | 1.89 | 0.77 | 1.48 | 1.33 | 1.17 | 1.61 | 1.72 | 1.18 | 1.11 |
| 3.75 | 0.93 | 0.81 | 0.81 | 0.77 | 0.73 | 0.76 | 0.50 | 1.89 | 1.37 | 1.03 | 1.18 | 2.02 | 2.00 | 0.85 | 1.62 | 1.36 | 1.21 | 1.79 | 1.68 | 1.31 | 1.24 |
| 3.85 | 0.90 | 0.75 | 0.88 | 0.79 | 0.77 | 0.77 | 0.23 | 1.90 | 1.06 | 1.06 | 1.18 | 1.70 | 1.77 | 0.76 | 1.58 | 1.21 | 1.23 | 1.49 | 1.73 | 1.51 | 1.36 |
| 3.95 | 0.88 | 0.73 | 0.99 | 0.78 | 0.77 | 0.79 | 0.67 | 2.12 | 1.27 | 1.12 | 1.57 | 1.36 | 1.65 | 0.81 | 1.51 | 1.29 | 1.16 | 1.44 | 1.67 | 1.41 | 1.35 |
| 4.05 | 0.82 | 0.76 | 1.05 | 0.82 | 0.79 | 0.78 | 0.21 | 1.86 | 1.48 | 1.10 | 1.28 | 1.00 | 1.53 | 0.74 | 1.58 | 1.19 | 1.13 | 1.22 | 1.61 | 1.62 | 1.49 |
| 4.15 | 0.81 | 0.86 | 1.13 | 0.87 | 0.85 | 0.79 | 0.61 | 2.04 | 1.37 | 1.59 | 1.37 | 0.87 | 1.41 | 0.72 | 1.62 | 1.06 | 1.05 | 1.38 | 2.05 | 1.88 | 1.27 |
| 4.25 | 0.81 | 0.77 | 1.22 | 0.91 | 0.93 | 0.81 | 0.39 | 1.80 | 1.32 | 1.36 | 0.73 | 0.79 | 1.22 | 0.64 | 1.30 | 1.07 | 1.11 | 1.31 | 1.74 | 1.58 | 1.64 |
| 4.35 | 0.77 | 0.88 | 1.32 | 0.98 | 0.94 | 0.87 | 0.19 | 1.55 | 1.37 | 1.36 | 1.34 | 0.70 | 1.10 | 0.62 | 1.34 | 1.06 | 1.12 | 1.35 | 1.76 | 1.21 | 1.25 |
| 4.45 | 0.80 | 0.90 | 1.33 | 1.02 | 1.02 | 0.88 | 0.88 | 1.61 | 1.18 | 1.14 | 0.97 | 0.69 | 1.01 | 0.73 | 1.12 | 0.89 | 1.03 | 1.31 | 1.51 | 1.32 | 1.24 |
| 4.55 | 0.80 | 0.94 | 1.36 | 1.08 | 1.08 | 0.90 | 0.68 | 1.32 | 1.12 | 0.99 | 1.06 | 0.67 | 0.90 | 0.64 | 1.02 | 0.92 | 1.00 | 1.20 | 1.90 | 1.43 | 1.65 |
| 4.65 | 0.82 | 0.92 | 1.33 | 1.13 | 1.09 | 0.99 | 0.48 | 1.29 | 1.13 | 1.21 | 1.29 | 0.66 | 0.84 | 0.72 | 1.02 | 0.89 | 0.96 | 1.00 | 2.17 | 1.35 | 1.25 |
| 4.75 | 0.85 | 1.09 | 1.28 | 1.16 | 1.09 | 1.03 | 0.47 | 1.28 | 0.98 | 0.93 | 0.70 | 0.66 | 0.78 | 0.69 | 1.01 | 0.96 | 0.98 | 0.92 | 2.11 | 1.36 | 1.36 |
| 4.85 | 0.89 | 1.15 | 1.22 | 1.18 | 1.04 | 1.01 | 0.60 | 0.99 | 1.01 | 0.54 | 0.82 | 0.73 | 0.75 | 0.66 | 0.88 | 0.87 | 1.11 | 1.02 | 2.02 | 1.23 | 1.26 |
| 4.95 | 0.94 | 1.22 | 1.19 | 1.21 | 1.00 | 1.11 | 0.57 | 0.89 | 0.93 | 0.78 | 0.78 | 0.74 | 0.76 | 0.69 | 0.81 | 0.77 | 1.10 | 1.00 | 2.04 | 1.04 | 1.35 |
| 5.05 | 0.97 | 1.23 | 1.12 | 1.19 | 1.03 | 1.08 | 0.27 | 0.88 | 1.08 | 0.80 | 1.20 | 0.75 | 0.67 | 0.68 | 0.81 | 0.75 | 1.00 | 0.77 | 1.84 | 1.03 | 1.23 |
| 5.15 | 1.03 | 1.32 | 1.06 | 1.20 | 1.02 | 1.14 | 0 | 0.73 | 1.10 | 1.14 | 0.96 | 0.81 | 0.73 | 0.79 | 0.73 | 0.80 | 1.03 | 0.82 | 2.00 | 1.24 | 1.15 |
| 5.25 | 1.06 | 1.24 | 1.03 | 1.14 | 0.94 | 1.13 | 0.64 | 0.79 | 0.83 | 0.80 | 0.95 | 0.85 | 0.76 | 0.78 | 0.70 | 0.74 | 0.95 | 0.87 | 1.78 | 0.93 | 0.98 |
| 5.35 | 1.09 | 1.20 | 0.97 | 1.12 | 0.93 | 1.11 | 0.36 | 0.85 | 0.91 | 1.02 | 0.80 | 0.87 | 0.75 | 0.83 | 0.69 | 0.80 | 1.07 | 0.81 | 1.74 | 1.03 | 1.25 |
| 5.45 | 1.10 | 1.23 | 0.96 | 1.09 | 0.92 | 1.17 | 0.71 | 0.85 | 0.95 | 0.86 | 0.94 | 0.94 | 0.81 | 0.80 | 0.75 | 0.88 | 1.06 | 0.81 | 1.49 | 1.07 | 1.09 |
| 5.55 | 1.11 | 1.13 | 0.94 | 1.05 | 0.94 | 1.07 | 0 | 0.76 | 0.88 | 0.81 | 0.82 | 1.01 | 0.81 | 0.86 | 0.72 | 0.81 | 1.01 | 0.80 | 1.60 | 1.11 | 0.79 |
| 5.65 | 1.11 | 1.20 | 0.91 | 0.99 | 0.91 | 1.07 | 0.55 | 0.82 | 0.92 | 0.93 | 0.93 | 1.00 | 0.84 | 0.90 | 0.75 | 0.78 | 1.04 | 0.76 | 1.18 | 1.11 | 0.71 |
| 5.75 | 1.08 | 1.09 | 0.89 | 0.99 | 0.93 | 1.06 | 0.63 | 0.77 | 1.00 | 0.84 | 0.66 | 1.04 | 0.91 | 0.92 | 0.74 | 0.91 | 1.08 | 0.84 | 0.94 | 1.39 | 1.21 |
| 5.85 | 1.10 | 1.07 | 0.90 | 0.92 | 0.94 | 0.99 | 0.61 | 0.88 | 0.75 | 0.90 | 0.89 | 1.17 | 0.94 | 0.97 | 0.80 | 0.89 | 1.06 | 0.77 | 0.90 | 1.28 | 1.12 |
| 5.95 | 1.09 | 1.00 | 0.89 | 0.95 | 0.94 | 0.98 | 0.59 | 0.92 | 0.93 | 0.80 | 0.77 | 1.11 | 0.96 | 0.97 | 0.84 | 0.86 | 1.06 | 0.75 | 0.93 | 1.13 | 0.84 |

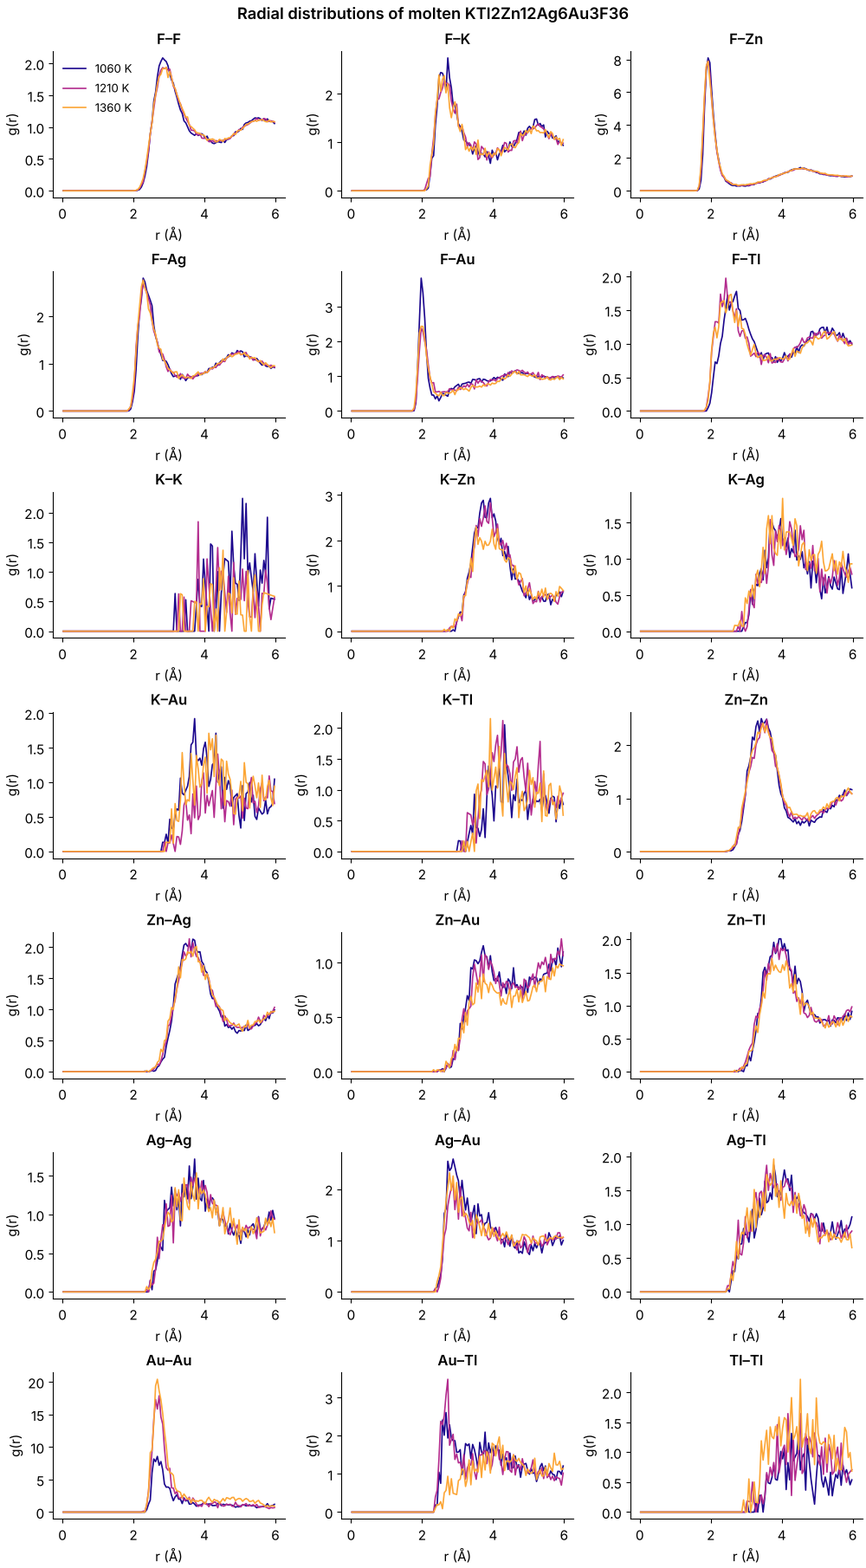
The radial distribution of each pair of elements in molten KTl2Zn12Ag6Au3F36, at 1060, 1210 and 1360 K.

The number of neighbours is the integral of 4πr²ρ g(r) out to the minimum after the first peak, on the finer steps. A peak under 0.8 doesn't count, and a pair is left out unless g(r), smoothed, then falls to under 1 and under 0.6 of the peak within the range gathered.

| T (K) | Pair | Peak (Å) | Height | Minimum (Å) | Of the second round the first | Of the first round the second |
| --- | --- | --- | --- | --- | --- | --- |
| 1060 | F–F | 2.83 | 2.1 | 4.30 | 11.46 | 11.46 |
| 1210 | F–F | 2.83 | 1.9 | 4.25 | 10.61 | 10.61 |
| 1360 | F–F | 2.93 | 1.9 | 4.40 | 11.31 | 11.31 |
| 1060 | F–K | 2.73 | 2.7 | 3.95 | 0.25 | 9.14 |
| 1210 | F–K | 2.62 | 2.3 | 3.95 | 0.24 | 8.68 |
| 1360 | F–K | 2.48 | 2.4 | 4.00 | 0.24 | 8.47 |
| 1060 | F–Zn | 1.93 | 8.1 | 2.85 | 1.75 | 5.25 |
| 1210 | F–Zn | 1.93 | 7.9 | 2.85 | 1.68 | 5.03 |
| 1360 | F–Zn | 1.93 | 7.9 | 2.85 | 1.66 | 4.97 |
| 1060 | F–Ag | 2.27 | 2.8 | 3.55 | 1.10 | 6.62 |
| 1210 | F–Ag | 2.27 | 2.7 | 3.70 | 1.15 | 6.89 |
| 1360 | F–Ag | 2.27 | 2.8 | 3.60 | 1.05 | 6.32 |
| 1060 | F–Au | 1.98 | 3.8 | 2.50 | 0.15 | 1.83 |
| 1210 | F–Au | 1.98 | 2.4 | 2.55 | 0.14 | 1.68 |
| 1360 | F–Au | 1.98 | 2.4 | 2.60 | 0.14 | 1.70 |
| 1060 | F–Tl | 2.73 | 1.8 | 3.90 | 0.45 | 8.10 |
| 1210 | F–Tl | 2.43 | 2.0 | 3.85 | 0.41 | 7.30 |
| 1360 | F–Tl | 2.58 | 1.7 | 3.80 | 0.38 | 6.80 |
| 1060 | K–K | 4.17 | 1.5 | 4.40 | 0.10 | 0.10 |
| 1210 | K–K | 4.38 | 1.4 | 5.35 | 0.25 | 0.25 |
| 1060 | K–Zn | 3.93 | 2.9 | 5.70 | 10.14 | 0.85 |
| 1210 | K–Zn | 3.93 | 2.8 | 5.80 | 10.06 | 0.84 |
| 1360 | K–Zn | 3.53 | 2.3 | 5.20 | 7.27 | 0.61 |
| 1060 | K–Ag | 3.68 | 1.5 | 5.20 | 2.71 | 0.45 |
| 1210 | K–Ag | 3.93 | 1.5 | 5.30 | 2.82 | 0.47 |
| 1060 | K–Au | 3.73 | 1.9 | 5.55 | 1.67 | 0.56 |
| 1360 | K–Au | 4.12 | 1.7 | 4.90 | 1.06 | 0.35 |
| 1060 | K–Tl | 4.33 | 2.1 | 5.80 | 1.11 | 0.55 |
| 1210 | K–Tl | 4.28 | 2.1 | 5.15 | 0.98 | 0.49 |
| 1360 | K–Tl | 3.93 | 2.2 | 4.90 | 0.63 | 0.31 |
| 1060 | Zn–Zn | 3.43 | 2.5 | 4.55 | 4.86 | 4.86 |
| 1210 | Zn–Zn | 3.58 | 2.5 | 4.75 | 4.95 | 4.95 |
| 1360 | Zn–Zn | 3.48 | 2.4 | 4.60 | 4.71 | 4.71 |
| 1060 | Zn–Ag | 3.68 | 2.1 | 4.95 | 3.04 | 6.07 |
| 1210 | Zn–Ag | 3.58 | 2.1 | 5.05 | 3.00 | 6.00 |
| 1360 | Zn–Ag | 3.78 | 2.0 | 5.10 | 3.00 | 6.00 |
| 1060 | Zn–Tl | 3.98 | 2.0 | 5.40 | 1.25 | 7.52 |
| 1210 | Zn–Tl | 3.88 | 1.9 | 5.20 | 1.02 | 6.13 |
| 1360 | Zn–Tl | 3.73 | 1.7 | 5.25 | 0.96 | 5.77 |
| 1060 | Ag–Ag | 3.73 | 1.7 | 5.05 | 2.85 | 2.85 |
| 1210 | Ag–Ag | 3.62 | 1.5 | 5.05 | 2.77 | 2.77 |
| 1360 | Ag–Ag | 3.78 | 1.5 | 4.95 | 2.45 | 2.45 |
| 1060 | Ag–Au | 2.88 | 2.6 | 5.05 | 1.75 | 3.50 |
| 1210 | Ag–Au | 2.88 | 2.1 | 5.00 | 1.48 | 2.97 |
| 1360 | Ag–Au | 2.78 | 2.3 | 4.65 | 1.24 | 2.48 |
| 1060 | Ag–Tl | 3.78 | 1.9 | 5.55 | 1.47 | 4.42 |
| 1210 | Ag–Tl | 3.58 | 1.9 | 5.45 | 1.32 | 3.97 |
| 1360 | Ag–Tl | 3.78 | 2.0 | 5.65 | 1.33 | 3.98 |
| 1060 | Tl–Tl | 4.48 | 1.3 | 4.95 | 0.49 | 0.49 |
| 1360 | Tl–Tl | 4.53 | 2.2 | 5.65 | 1.34 | 1.34 |

## Diffusion

The mean squared displacement of F, in Å²:

| Time (ps) | 1060 K | 1210 K | 1360 K |
| --- | --- | --- | --- |
| 0.1 | 0.41 | 0.53 | 0.60 |
| 0.2 | 0.71 | 0.98 | 1.14 |
| 0.3 | 0.96 | 1.36 | 1.62 |
| 0.4 | 1.19 | 1.72 | 2.08 |
| 0.7 | 1.77 | 2.72 | 3.36 |
| 1.2 | 2.59 | 4.26 | 5.39 |
| 1.9 | 3.62 | 6.33 | 8.09 |
| 3.1 | 5.21 | 9.76 | 12.57 |
| 5.0 | 7.73 | 15.17 | 19.11 |
| 7.5 | 11.13 | 22.15 | 27.55 |
| 10.0 | 14.43 | 29.24 | 35.43 |
| 12.5 | 17.68 | 36.18 | 43.42 |
| 15.0 | 20.73 | 42.81 | 51.12 |
| 17.5 | 23.44 | 50.04 | 59.37 |
| 20.0 | 26.26 | 57.36 | 67.91 |

The mean squared displacement of K, in Å²:

| Time (ps) | 1060 K | 1210 K | 1360 K |
| --- | --- | --- | --- |
| 0.1 | 0.43 | 0.52 | 0.59 |
| 0.2 | 0.87 | 1.12 | 1.33 |
| 0.3 | 1.12 | 1.48 | 1.84 |
| 0.4 | 1.31 | 1.75 | 2.27 |
| 0.7 | 1.78 | 2.58 | 3.53 |
| 1.2 | 2.36 | 3.82 | 5.44 |
| 1.9 | 3.03 | 5.36 | 7.77 |
| 3.1 | 4.26 | 7.45 | 11.08 |
| 5.0 | 6.54 | 11.21 | 15.79 |
| 7.5 | 9.74 | 16.04 | 20.98 |
| 10.0 | 14.21 | 20.44 | 25.54 |
| 12.5 | 17.84 | 25.44 | 29.34 |
| 15.0 | 22.47 | 31.44 | 35.54 |
| 17.5 | 26.38 | 36.87 | 37.25 |
| 20.0 | 31.99 | 43.18 | 45.39 |

The mean squared displacement of Zn, in Å²:

| Time (ps) | 1060 K | 1210 K | 1360 K |
| --- | --- | --- | --- |
| 0.1 | 0.19 | 0.24 | 0.28 |
| 0.2 | 0.39 | 0.52 | 0.61 |
| 0.3 | 0.53 | 0.76 | 0.91 |
| 0.4 | 0.66 | 0.99 | 1.20 |
| 0.7 | 0.99 | 1.62 | 2.03 |
| 1.2 | 1.44 | 2.60 | 3.36 |
| 1.9 | 1.99 | 3.88 | 5.17 |
| 3.1 | 2.86 | 6.10 | 8.30 |
| 5.0 | 4.23 | 9.69 | 13.14 |
| 7.5 | 5.87 | 14.26 | 19.18 |
| 10.0 | 7.57 | 19.17 | 24.57 |
| 12.5 | 9.19 | 24.36 | 30.29 |
| 15.0 | 10.93 | 29.77 | 35.76 |
| 17.5 | 12.61 | 35.63 | 41.41 |
| 20.0 | 13.84 | 42.34 | 47.74 |

The mean squared displacement of Ag, in Å²:

| Time (ps) | 1060 K | 1210 K | 1360 K |
| --- | --- | --- | --- |
| 0.1 | 0.20 | 0.24 | 0.26 |
| 0.2 | 0.59 | 0.74 | 0.81 |
| 0.3 | 0.99 | 1.27 | 1.41 |
| 0.4 | 1.34 | 1.78 | 1.99 |
| 0.7 | 2.14 | 3.05 | 3.52 |
| 1.2 | 3.17 | 4.91 | 5.79 |
| 1.9 | 4.43 | 7.40 | 8.88 |
| 3.1 | 6.64 | 11.33 | 13.89 |
| 5.0 | 10.27 | 17.47 | 21.43 |
| 7.5 | 15.59 | 25.20 | 31.58 |
| 10.0 | 20.80 | 33.37 | 40.53 |
| 12.5 | 26.16 | 40.95 | 50.95 |
| 15.0 | 31.50 | 48.30 | 60.70 |
| 17.5 | 36.90 | 55.32 | 72.26 |
| 20.0 | 43.73 | 64.07 | 80.52 |

The mean squared displacement of Au, in Å²:

| Time (ps) | 1060 K | 1210 K | 1360 K |
| --- | --- | --- | --- |
| 0.1 | 0.10 | 0.12 | 0.14 |
| 0.2 | 0.31 | 0.35 | 0.40 |
| 0.3 | 0.55 | 0.62 | 0.71 |
| 0.4 | 0.77 | 0.89 | 1.03 |
| 0.7 | 1.29 | 1.64 | 1.97 |
| 1.2 | 1.94 | 2.69 | 3.41 |
| 1.9 | 2.63 | 3.99 | 5.34 |
| 3.1 | 3.75 | 6.28 | 8.52 |
| 5.0 | 5.55 | 9.54 | 12.94 |
| 7.5 | 8.27 | 13.17 | 18.95 |
| 10.0 | 10.92 | 17.17 | 24.01 |
| 12.5 | 13.44 | 21.18 | 29.24 |
| 15.0 | 15.69 | 23.53 | 33.92 |
| 17.5 | 18.68 | 26.95 | 39.65 |
| 20.0 | 19.77 | 31.07 | 47.09 |

The mean squared displacement of Tl, in Å²:

| Time (ps) | 1060 K | 1210 K | 1360 K |
| --- | --- | --- | --- |
| 0.1 | 0.11 | 0.13 | 0.15 |
| 0.2 | 0.37 | 0.42 | 0.50 |
| 0.3 | 0.69 | 0.78 | 0.94 |
| 0.4 | 0.99 | 1.15 | 1.42 |
| 0.7 | 1.71 | 2.14 | 2.75 |
| 1.2 | 2.49 | 3.53 | 4.70 |
| 1.9 | 3.40 | 5.42 | 7.19 |
| 3.1 | 4.82 | 8.60 | 11.19 |
| 5.0 | 6.96 | 13.91 | 17.46 |
| 7.5 | 9.71 | 21.15 | 25.82 |
| 10.0 | 12.16 | 27.68 | 33.16 |
| 12.5 | 14.47 | 34.92 | 39.68 |
| 15.0 | 17.89 | 40.68 | 46.43 |
| 17.5 | 20.70 | 48.71 | 52.17 |
| 20.0 | 23.74 | 51.60 | 59.61 |

D is a sixth of the slope between a tenth and four tenths of the run, with an error from resampling the atoms. The table has it in 10⁻⁵ cm²/s, which is a tenth of an Å²/ps.

| Element | 1060 K | 1210 K | 1360 K |
| --- | --- | --- | --- |
| F | 2.06 ± 0.13 | 4.66 ± 0.25 | 5.38 ± 0.31 |
| K | 2.81 ± 0.76 | 3.54 ± 1.07 | 3.13 ± 0.53 |
| Zn | 1.09 ± 0.10 | 3.60 ± 0.29 | 3.80 ± 0.36 |
| Ag | 3.66 ± 0.62 | 5.12 ± 0.81 | 6.64 ± 1.04 |
| Au | 1.63 ± 0.33 | 2.35 ± 0.26 | 3.66 ± 0.84 |
| Tl | 1.86 ± 0.48 | 4.31 ± 0.61 | 4.58 ± 0.87 |

## Ionic conductivity

If the ions moved independently with their nominal charges, σ would be Σ N q² D / (V kT), which is 16.02 S/cm when q is in e, D in Å²/ps, V in Å³ and kT in eV. At 1060 K that is 16.02 × (144 × 1² × 0.2059 + 4 × 1² × 0.2807 + 48 × 2² × 0.1087 + 24 × 1² × 0.3660 + 12 × 1² × 0.1626 + 8 × 1² × 0.1859)/(4025 × 0.0913) = 2.78 S/cm. Ions that are bound in a complex move together and carry less. So the second value uses the growth of the squared total dipole, Σ q r, between 1 and 3 ps, in the place of 6 t Σ N q² D. Its error is from five blocks.

| T (K) | Independent (S/cm) | Dipole's growth over 6 t V (e²/Å ps) | Together (S/cm) |
| --- | --- | --- | --- |
| 1060 | 2.78 ± 0.13 | 5.05e-3 ± 1.07e-3 | 0.89 ± 0.19 |
| 1210 | 5.67 ± 0.25 | 1.89e-2 ± 5.29e-3 | 2.90 ± 0.81 |
| 1360 | 5.47 ± 0.27 | 2.53e-2 ± 5.26e-3 | 3.46 ± 0.72 |

## Viscosity

The viscosity is V/kT times the integral of a shear stress's correlation with itself. Five independent shear stresses were followed, each in two halves of the run, and the error is the standard error of those ten. The table has the integral in mPa s against its upper limit.

| Limit (ps) | 1060 K | 1210 K | 1360 K |
| --- | --- | --- | --- |
| 0.2 | 1.52 ± 0.07 | 1.15 ± 0.06 | 1.06 ± 0.04 |
| 0.4 | 1.99 ± 0.05 | 1.43 ± 0.09 | 1.31 ± 0.07 |
| 0.6 | 2.38 ± 0.09 | 1.61 ± 0.13 | 1.44 ± 0.11 |
| 0.8 | 2.64 ± 0.12 | 1.63 ± 0.14 | 1.52 ± 0.15 |
| 1.0 | 2.83 ± 0.13 | 1.66 ± 0.19 | 1.52 ± 0.18 |
| 1.2 | 2.95 ± 0.13 | 1.72 ± 0.22 | 1.54 ± 0.22 |
| 1.4 | 3.02 ± 0.17 | 1.79 ± 0.26 | 1.54 ± 0.22 |
| 1.6 | 3.04 ± 0.19 | 1.84 ± 0.30 | 1.57 ± 0.24 |
| 1.8 | 3.08 ± 0.23 | 1.86 ± 0.29 | 1.65 ± 0.26 |
| 2.0 | 3.16 ± 0.26 | 1.92 ± 0.29 | 1.70 ± 0.26 |
| 2.2 | 3.28 ± 0.30 | 1.98 ± 0.29 | 1.61 ± 0.26 |
| 2.4 | 3.19 ± 0.34 | 1.98 ± 0.30 | 1.56 ± 0.28 |
| 2.6 | 3.13 ± 0.38 | 1.93 ± 0.33 | 1.57 ± 0.33 |
| 2.8 | 3.19 ± 0.41 | 1.95 ± 0.35 | 1.56 ± 0.33 |
| 3.0 | 3.14 ± 0.44 | 1.89 ± 0.37 | 1.55 ± 0.37 |
| 3.2 | 3.11 ± 0.48 | 1.84 ± 0.36 | 1.52 ± 0.41 |
| 3.4 | 3.05 ± 0.50 | 1.79 ± 0.35 | 1.51 ± 0.44 |
| 3.6 | 2.96 ± 0.54 | 1.75 ± 0.33 | 1.54 ± 0.49 |
| 3.8 | 2.92 ± 0.57 | 1.79 ± 0.32 | 1.52 ± 0.50 |
| 4.0 | 2.84 ± 0.59 | 1.71 ± 0.30 | 1.51 ± 0.50 |

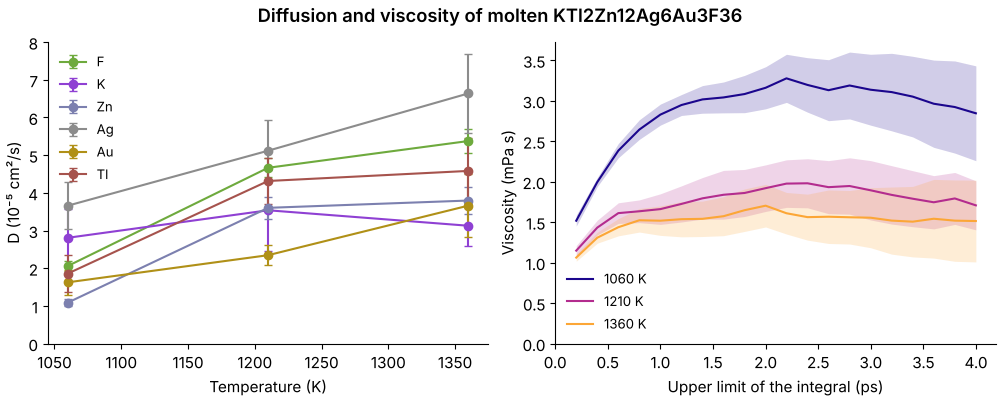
Each element's diffusion coefficient in molten KTl2Zn12Ag6Au3F36 against temperature (left), and the Green–Kubo integral of its shear stress with its standard error (right). Its noise grows with the limit, so a viscosity is read from the first stretch that rises by under 15%, if there is one, and leaves out any later drift.

Noise grows with the limit, so the value taken is the mean over the first stretch, from 0.6, 1, 1.4 or 2 ps to twice that, in which the integral rises by under 15%. Half that stretch's change is added to its error in quadrature. Failing such a stretch the last is used, and gives only a lower limit if the rise is larger than the error. At 1060 K it is 3.01 ± 0.25 mPa s, from 1 to 2 ps. At 1210 K it is 1.66 ± 0.18 mPa s, from 0.6 to 1.2 ps. At 1360 K it is 1.50 ± 0.17 mPa s, from 0.6 to 1.2 ps.
